# Native point defects: Li20Zr2Ti, polymorph F1

Li20Zr2Ti is treated as an alloy, with no charges.

## The set-up

The host is state F1-1, which belongs to polymorph F1. Its space group is P1, with 23 atoms in its smallest cell.

Each defect is put in a supercell of 115 atoms, whose edges are 6.88, 6.90 and 50.26 Å and whose angles are 87.8°, 90.8° and 90.1°. A defect lies 6.88 Å from its nearest image. The supercell's vectors are the rows (1, −2, 0), (2, 1, 0) and (0, 0, 1) in the small cell's. The cell is held at the perfect crystal's size and shape, as suits a dilute defect, and all the atoms move, with no symmetry imposed.

The energies are from VASP in r²SCAN+rVV10, with plane waves to 330 eV and lighter PAW datasets than the crystal's own relaxation had, as is usual for supercells. The supercell's k-mesh is 3×3×1, with a Gaussian smearing of 0.1 eV. The atoms are relaxed on it. A mesh with one more point along each axis then gives the energies that are used, and the difference measures their error. VASP's output for the small cell, with these settings, ended as follows.

```
       N       E                     dE             d eps       ncg     rms          rms(c)
...
DAV:  18    -0.103652120688E+03    0.67630E-03   -0.26478E-02  7440   0.401E-01    0.367E-01
DAV:  19    -0.103651316208E+03    0.80448E-03   -0.13595E-02  7560   0.331E-01    0.149E-01
DAV:  20    -0.103651619834E+03   -0.30363E-03   -0.38258E-03  7976   0.167E-01    0.124E-01
DAV:  21    -0.103650852867E+03    0.76697E-03   -0.26124E-03  7648   0.120E-01    0.748E-02
DAV:  22    -0.103650899543E+03   -0.46676E-04   -0.35383E-04  7216   0.652E-02    0.652E-02
DAV:  23    -0.103650953728E+03   -0.54185E-04   -0.18263E-04  7024   0.378E-02    0.579E-02
DAV:  24    -0.103650838491E+03    0.11524E-03   -0.28953E-04  7512   0.358E-02    0.305E-02
DAV:  25    -0.103650827433E+03    0.11058E-04   -0.50460E-05  5544   0.172E-02
   1 F= -.10365083E+03 E0= -.10361883E+03  d E =-.639953E-01

  free  energy   TOTEN  =      -103.65082743 eV
  energy  without entropy=     -103.58683211  energy(sigma->0) =     -103.61882977
```

The perfect supercell's runs took 157 min of wall time on 16 CPU cores. VASP's last iterations for it, and its energy in eV, were these.

```
       N       E                     dE             d eps       ncg     rms          rms(c)
...
DAV:  11    -0.518554135748E+03   -0.23849E-02   -0.16111E-02  2392   0.172E-01    0.282E-01
DAV:  12    -0.518551422489E+03    0.27133E-02   -0.26889E-02  2576   0.236E-01    0.237E-01
DAV:  13    -0.518548612661E+03    0.28098E-02   -0.41546E-03  2496   0.134E-01    0.110E-01
DAV:  14    -0.518548318753E+03    0.29391E-03   -0.18783E-03  2064   0.740E-02    0.669E-02
DAV:  15    -0.518548026753E+03    0.29200E-03   -0.52280E-04  1480   0.489E-02    0.240E-02
DAV:  16    -0.518548021714E+03    0.50397E-05   -0.17801E-04  1312   0.344E-02
   1 F= -.51854802E+03 E0= -.51836409E+03  d E =-.367854E+00

  free  energy   TOTEN  =      -518.54802171 eV
  energy  without entropy=     -518.18016811  energy(sigma->0) =     -518.36409491
```

With the second sampling of k, which measures the error of the first, it gave this.

```
   1 F= -.51862550E+03 E0= -.51848294E+03  d E =-.285118E+00
```

With these settings the largest force in the small cell was 0.028 eV/Å, so its atoms were relaxed again, which left 0.082 eV/Å on a 11×11×1 mesh. All the work on the small cell took 10 min of wall time on 60 CPU cores. The perfect supercell's energy is −518.3641 eV, or −4.5075 eV per atom, against −103.6188/23 = −4.5052 from the small cell on that mesh. On the denser mesh the supercell's is −518.4829 eV, which is the one that the defects are compared with. The runs have no spin.

A defect's formation energy is

E_f = E_defect − E_perfect − Σ n_i μ_i,

where n_i atoms of element i are added from a reservoir at the chemical potential μ_i. With no gap to speak of in these runs, the electrons screen any charge, so only neutral cells are needed.

## The chemical potentials

The potentials must add up to the crystal's energy, and mustn't be so high that another phase would grow instead. From the competing phases that the structure search had relaxed in its learned potential, those that bound this region were picked, with the pure elements, and calculated with the supercells' settings. Each takes the form that that potential puts lowest at 0 K, or a nearly equal one, so molecular elements are solids or lone molecules with no thermal energy. A phase whose cell had already been relaxed in DFT, for the crystal's stability, keeps that cell, and only its atoms move.

VASP's last line for each phase is this, with the cell that it's for.

```
Ti2             1 F= -.25398549E+02 E0= -.25394158E+02  d E =-.878273E-02
Zr2             1 F= -.45072217E+02 E0= -.45066985E+02  d E =-.104633E-01
Li3             1 F= -.69628743E+01 E0= -.69599557E+01  d E =-.583709E-02
```

A phase's energy is its E0 over its atoms, and its formation energy is that less the pure elements' in the same proportions. For the crystal that is −4.5052 − (0.8696 × (−2.3200) + 0.0435 × (−12.6971) + 0.0870 × (−22.5335)) = 0.024 eV per atom.

| Phase | Space group | Energy (eV/atom) | Formation energy (eV/atom) | In the learned potential | Source | Wall time |
|---|---|---|---|---|---|---|
| Ti | P6_3/mmc | −12.6971 | 0.000 | 0.000 | DFT | 1 min on 16 CPU cores, with the cell's relaxation |
| Zr | P6_3/mmc | −22.5335 | 0.000 | 0.000 | DFT | 2 min on 16 CPU cores, with the cell's relaxation |
| Li | R-3m | −2.3200 | 0.000 | 0.000 | DFT | 26 s on 16 CPU cores, with the cell held |
| Li₂₀Zr₂Ti | P1 | −4.5052 | 0.024 |  | DFT |  |

With these settings the crystal lies 24 meV per atom above a mixture of Ti, Zr and Li, so no chemical potentials make it stable. A choice has to be made, and the one made here is to raise every other phase by those 24 meV per atom. The crystal then just touches that mixture, and the potentials can move only as far as the mixture's own can. This describes a metastable crystal that is kept from splitting, and a potential can exceed its pure element's by that much.

Writing Δμ for a potential less the pure element's, the crystal requires 0.8696 Δμ(Li) + 0.0435 Δμ(Ti) + 0.0870 Δμ(Zr) = 0.024 eV. The region's corners are these, in eV.

| Δμ(Li) | Δμ(Ti) | Δμ(Zr) | Phases that it touches |
|---|---|---|---|
| 0.02 | 0.02 | 0.02 | Ti, Zr, Li |

So the neighbouring phases leave the potentials no room, and there is only one condition, fixed by those rival phases.

## Choosing each defect's site

The small cell has 23 distinct sites. Its vectors are (3.082, 0.001, −0.002), (0.012, 3.082, −0.001) and (1.490, 1.477, 50.213) Å.

| Site | Fractional coordinates | In the small cell | Nearest atom (Å) |
|---|---|---|---|
| Li1 | 0.027 0.627 0.960 | 1 |  |
| Li2 | 0.718 0.316 0.571 | 1 |  |
| Li3 | 0.680 0.277 0.658 | 1 |  |
| Li4 | 0.282 0.891 0.441 | 1 |  |
| Li5 | 0.541 0.150 0.919 | 1 |  |
| Li6 | 0.943 0.543 0.139 | 1 |  |
| Li7 | 0.203 0.803 0.614 | 1 |  |
| Li8 | 0.803 0.408 0.398 | 1 |  |
| Li9 | 0.107 0.709 0.788 | 1 |  |
| Li10 | 0.363 0.956 0.268 | 1 |  |
| Li11 | 0.750 0.369 0.484 | 1 |  |
| Li12 | 0.227 0.840 0.528 | 1 |  |
| Li13 | 0.154 0.750 0.702 | 1 |  |
| Li14 | 0.633 0.228 0.745 | 1 |  |
| Li15 | 0.323 0.925 0.355 | 1 |  |
| Li16 | 0.838 0.438 0.312 | 1 |  |
| Li17 | 0.576 0.187 0.832 | 1 |  |
| Li18 | 0.054 0.665 0.876 | 1 |  |
| Li19 | 0.414 0.018 0.181 | 1 |  |
| Li20 | 0.888 0.486 0.224 | 1 |  |
| Ti1 | 0.985 0.585 0.049 | 1 |  |
| Zr1 | 0.503 0.103 0.009 | 1 |  |
| Zr2 | 0.466 0.066 0.090 | 1 |  |

No interstitial was tried. Every vacancy and antisite was first relaxed, shaken and neutral, in the potential PET-MAD, with the far atoms held, and the lowest site of each kind went on to DFT. The table gives the energy that it returned for each, in eV, with a star where the relaxation hadn't ended. The perfect supercell's was −309.274.

| Defect | Sites | Chosen |
|---|---|---|
| Li vacancy | Li1 −306.476; Li2 −306.720; Li3 −306.714; Li4 −306.717; Li5 −306.727; Li6 −306.474; Li7 −306.715; Li8 −306.719; Li9 −306.717; Li10 −306.721; Li11 −306.717; Li12 −306.716; Li13 −306.714; Li14 −306.717; Li15 −306.718; Li16 −306.720; Li17 −306.717; Li18 −306.720; Li19 −306.723; Li20 −306.717 | Li5 |
| Li-on-Ti antisite | Ti1 −302.975 | Ti1 |
| Li-on-Zr antisite | Zr1 −302.921; Zr2 −302.930 | Zr2 |
| Ti vacancy | Ti1 −299.962 | Ti1 |
| Ti-on-Li antisite | Li1 −313.668; Li2 −312.164; Li3 −312.164; Li4 −312.165; Li5 −312.182; Li6 −313.683; Li7 −312.161; Li8 −312.165; Li9 −312.163; Li10 −312.149; Li11 −312.164; Li12 −312.165; Li13 −312.163; Li14 −312.159; Li15 −312.166; Li16 −312.165; Li17 −312.157; Li18 −312.169; Li19 −312.179; Li20 −312.168 | Li6 |
| Ti-on-Zr antisite | Zr1 −308.508; Zr2 −308.504 | Zr1 |
| Zr vacancy | Zr1 −299.868; Zr2 −299.871 | Zr2 |
| Zr-on-Li antisite | Li1 −314.485; Li2 −313.043; Li3 −313.042; Li4 −313.045; Li5 −313.082; Li6 −314.504; Li7 −313.042; Li8 −313.045; Li9 −313.042; Li10 −313.037; Li11 −313.045; Li12 −313.044; Li13 −313.041; Li14 −313.040; Li15 −313.045; Li16 −313.043; Li17 −313.038; Li18 −313.057; Li19 −313.084; Li20 −313.057 | Li6 |
| Zr-on-Ti antisite | Ti1 −309.768 | Ti1 |

Together these 69 relaxations took 1 min of wall time on 60 CPU cores.

## The defects, one by one

Each energy's error bar adds these in quadrature, in this order: its change with the second sampling of k, and the energy that the optimiser still expected to gain, or that of the last three steps where a large force was left. The sum goes up to the next 0.01 eV, unless it's within 0.003 eV of the one below, and is never under 0.01 eV. In VASP's lines F is the free energy and E0 the energy without smearing, which is the one used, and the count of steps starts again whenever the program did.

### The Li vacancy, on site Li5

#### Charge 0

VASP printed this energy after each step of the relaxation, in eV, and then these last iterations.

```
   1 F= -.51560590E+03 E0= -.51542301E+03  d E =-.365779E+00
   1 F= -.51561453E+03 E0= -.51543166E+03  d E =-.515615E+03
   2 F= -.51562294E+03 E0= -.51544038E+03  d E =-.515623E+03
   3 F= -.51561078E+03 E0= -.51542969E+03  d E =-.515611E+03
   4 F= -.51563054E+03 E0= -.51544860E+03  d E =-.515631E+03
   5 F= -.51563186E+03 E0= -.51544969E+03  d E =-.515632E+03
   6 F= -.51563248E+03 E0= -.51545020E+03  d E =-.515632E+03
   7 F= -.51555585E+03 E0= -.51537317E+03  d E =-.515556E+03
   8 F= -.51562975E+03 E0= -.51544714E+03  d E =-.515630E+03
   9 F= -.51563188E+03 E0= -.51544952E+03  d E =-.515632E+03
  10 F= -.51558999E+03 E0= -.51540986E+03  d E =-.515590E+03
  11 F= -.51562967E+03 E0= -.51544797E+03  d E =-.515630E+03
  12 F= -.51563245E+03 E0= -.51545055E+03  d E =-.515632E+03
   1 F= -.51563441E+03 E0= -.51545224E+03  d E =-.364332E+00

       N       E                     dE             d eps       ncg     rms          rms(c)
...
DAV:  20    -0.515647641658E+03    0.36141E-01   -0.32539E-02  2672   0.233E-01    0.263E-01
DAV:  21    -0.515639410027E+03    0.82316E-02   -0.47397E-03  2152   0.109E-01    0.174E-01
DAV:  22    -0.515636284700E+03    0.31253E-02   -0.24063E-03  2104   0.764E-02    0.107E-01
DAV:  23    -0.515635428632E+03    0.85607E-03   -0.12466E-02  1832   0.108E-01    0.825E-02
DAV:  24    -0.515634564793E+03    0.86384E-03   -0.22889E-03  1992   0.658E-02    0.288E-02
DAV:  25    -0.515634409755E+03    0.15504E-03   -0.28873E-04  1368   0.289E-02
   1 F= -.51563441E+03 E0= -.51545224E+03  d E =-.364332E+00

  free  energy   TOTEN  =      -515.63440975 eV
  energy  without entropy=     -515.27007799  energy(sigma->0) =     -515.45224387
```

It started from PET-MAD's structure, slightly shaken. In 14 steps F fell by 0.03 eV, E0 ended at −515.4522 eV, and the largest force ended at 0.052 eV/Å. The relaxation and the second sampling of k took 107 min of wall time on 16 CPU cores.

Its atoms are Li 1 to 99, Ti 100 to 104 and Zr 105 to 114. These are the relaxed atoms nearest to the defect, and any others that moved far.

| Atom | From the defect (Å) | Offset x, y, z (Å) | Moved (Å) |
|---|---|---|---|
| Li84 | 2.97 | −0.06 −2.97 0.01 | 0.12 |
| Li44 | 2.97 | 2.97 −0.04 0.00 | 0.12 |
| Li64 | 2.98 | −2.98 0.05 0.01 | 0.11 |
| Li24 | 2.98 | 0.06 2.98 0.01 | 0.11 |
| Li20 | 2.99 | 1.49 −1.53 2.09 | 0.05 |
| Li40 | 3.01 | 1.53 1.52 2.09 | 0.03 |
| Li1 | 3.01 | −1.52 1.55 2.09 | 0.02 |
| Li80 | 3.02 | −1.56 −1.51 2.10 | 0.04 |
| Li17 | 3.04 | −1.50 1.55 −2.14 | 0.05 |
| Li97 | 3.05 | −1.54 −1.52 −2.15 | 0.04 |
| Li37 | 3.05 | 1.52 −1.55 −2.14 | 0.04 |
| Li57 | 3.07 | 1.57 1.52 −2.15 | 0.04 |
| Li16 | 4.41 | 0.02 0.00 −4.41 | 0.03 |
| Zr105 | 4.60 | −0.02 0.01 4.60 | 0.05 |

E_defect − E_perfect = −515.4522 − (−518.3641) = 2.912 eV.

With the second sampling of k the same atoms gave this.

```
   1 F= -.51571617E+03 E0= -.51557592E+03  d E =-.280509E+00
```

There the difference is −515.5759 − (−518.4829) = 2.907 eV, which is the one used, as that mesh is denser. The error bar is √(0.005² + 0.000²), which is rounded to 0.01 eV.

Against the pure elements, E_f = 2.907 + (−2.320) = 0.59 ± 0.01 eV. It becomes 0.59 + (0.02) = 0.61 eV when fixed by the rival phases.

### The Li-on-Ti antisite, on site Ti1

#### Charge 0

VASP printed this energy after each step of the relaxation, in eV, and then these last iterations.

```
   1 F= -.50635779E+03 E0= -.50615837E+03  d E =-.398835E+00
   1 F= -.50639556E+03 E0= -.50619662E+03  d E =-.506396E+03
   2 F= -.50643498E+03 E0= -.50623802E+03  d E =-.506435E+03
   3 F= -.50644144E+03 E0= -.50624529E+03  d E =-.506441E+03
   4 F= -.50644470E+03 E0= -.50624885E+03  d E =-.506445E+03
   5 F= -.50634944E+03 E0= -.50615581E+03  d E =-.506349E+03
   6 F= -.50644306E+03 E0= -.50624823E+03  d E =-.506443E+03
   7 F= -.50644552E+03 E0= -.50625007E+03  d E =-.506446E+03
   8 F= -.50644116E+03 E0= -.50624487E+03  d E =-.506441E+03
   9 F= -.50644576E+03 E0= -.50625000E+03  d E =-.506446E+03
  10 F= -.50644706E+03 E0= -.50625165E+03  d E =-.506447E+03
  11 F= -.50644670E+03 E0= -.50625145E+03  d E =-.506447E+03
  12 F= -.50627138E+03 E0= -.50607654E+03  d E =-.506271E+03
   1 F= -.50644667E+03 E0= -.50625142E+03  d E =-.390498E+00

       N       E                     dE             d eps       ncg     rms          rms(c)
...
DAV:  33    -0.506449192242E+03    0.36721E-02   -0.11001E-02  2888   0.162E-01    0.369E-01
DAV:  34    -0.506448875908E+03    0.31633E-03   -0.31894E-03  2184   0.845E-02    0.355E-01
DAV:  35    -0.506447966252E+03    0.90966E-03   -0.86038E-04  1408   0.577E-02    0.276E-01
DAV:  36    -0.506446931052E+03    0.10352E-02   -0.21766E-03  2256   0.838E-02    0.114E-01
DAV:  37    -0.506446637256E+03    0.29380E-03   -0.54326E-04  1496   0.562E-02    0.306E-02
DAV:  38    -0.506446672607E+03   -0.35351E-04   -0.29276E-04  1184   0.347E-02
   1 F= -.50644667E+03 E0= -.50625142E+03  d E =-.390498E+00

  free  energy   TOTEN  =      -506.44667261 eV
  energy  without entropy=     -506.05617438  energy(sigma->0) =     -506.25142349
```

It started from PET-MAD's structure, slightly shaken. In 14 steps F fell by 0.09 eV, E0 ended at −506.2514 eV, and the largest force ended at 0.082 eV/Å. The relaxation and the second sampling of k took 120 min of wall time on 16 CPU cores.

Its atoms are Li 1 to 101, Ti 102 to 105 and Zr 106 to 115. These are the relaxed atoms nearest to the defect, and any others that moved far.

| Atom | From the defect (Å) | Offset x, y, z (Å) | Moved (Å) |
|---|---|---|---|
| Li21 (the defect's) | 0.00 | 0.00 0.00 0.00 | 0.03 |
| Zr110 | 2.97 | 1.53 −1.56 −2.01 | 0.06 |
| Zr111 | 2.97 | 1.53 −1.56 2.01 | 0.05 |
| Zr108 | 2.97 | −1.53 1.56 −2.01 | 0.02 |
| Zr109 | 2.97 | −1.53 1.56 2.01 | 0.02 |
| Zr107 | 2.98 | −1.57 −1.54 2.01 | 0.03 |
| Zr113 | 2.98 | 1.57 1.53 2.01 | 0.05 |
| Zr112 | 2.98 | 1.57 1.54 −2.01 | 0.05 |
| Zr106 | 2.98 | −1.57 −1.54 −2.01 | 0.03 |
| Ti102 | 3.12 | 0.03 3.12 0.01 | 0.04 |
| Ti104 | 3.12 | −3.12 0.02 0.00 | 0.03 |
| Ti105 | 3.12 | −0.02 −3.12 0.00 | 0.07 |
| Ti103 | 3.12 | 3.12 −0.01 −0.01 | 0.07 |
| Li6 | 4.42 | −0.01 0.00 4.42 | 0.05 |

E_defect − E_perfect = −506.2514 − (−518.3641) = 12.113 eV.

With the second sampling of k the same atoms gave this.

```
   1 F= -.50653565E+03 E0= -.50638972E+03  d E =-.291872E+00
```

There the difference is −506.3897 − (−518.4829) = 12.093 eV, which is the one used, as that mesh is denser. The error bar is √(0.019² + 0.001²), which is rounded to 0.02 eV.

Against the pure elements, E_f = 12.093 − (−2.320) + (−12.697) = 1.72 ± 0.02 eV. It becomes 1.72 − (0.02) + (0.02) = 1.72 eV when fixed by the rival phases.

### The Li-on-Zr antisite, on site Zr2

#### Charge 0

VASP printed this energy after each step of the relaxation, in eV, and then these last iterations.

```
   1 F= -.49741903E+03 E0= -.49723440E+03  d E =-.369246E+00
   1 F= -.49745393E+03 E0= -.49726942E+03  d E =-.497454E+03
   2 F= -.49747402E+03 E0= -.49728917E+03  d E =-.497474E+03
   3 F= -.49747673E+03 E0= -.49729209E+03  d E =-.497477E+03
   4 F= -.49747467E+03 E0= -.49728970E+03  d E =-.497475E+03
   5 F= -.49748027E+03 E0= -.49729529E+03  d E =-.497480E+03
   6 F= -.49748080E+03 E0= -.49729580E+03  d E =-.497481E+03
   1 F= -.49748125E+03 E0= -.49729627E+03  d E =-.369950E+00
   1 F= -.49748262E+03 E0= -.49729769E+03  d E =-.369858E+00

       N       E                     dE             d eps       ncg     rms          rms(c)
...
DAV:  14    -0.497486937458E+03    0.17154E-01   -0.33207E-02  2520   0.325E-01    0.378E-01
DAV:  15    -0.497494541348E+03   -0.76039E-02   -0.73950E-02  2548   0.309E-01    0.419E-01
DAV:  16    -0.497486543354E+03    0.79980E-02   -0.70386E-03  2072   0.105E-01    0.332E-01
DAV:  17    -0.497485837584E+03    0.70577E-03   -0.10250E-03  1968   0.714E-02    0.259E-01
DAV:  18    -0.497482492611E+03    0.33450E-02   -0.46064E-03  2128   0.109E-01    0.137E-01
DAV:  19    -0.497482623122E+03   -0.13051E-03   -0.95859E-04  1640   0.786E-02
   1 F= -.49748262E+03 E0= -.49729769E+03  d E =-.369858E+00

  free  energy   TOTEN  =      -497.48262312 eV
  energy  without entropy=     -497.11276536  energy(sigma->0) =     -497.29769424
```

It started from PET-MAD's structure, slightly shaken. In 9 steps F fell by 0.06 eV, E0 ended at −497.2977 eV, and the largest force ended at 0.018 eV/Å. The relaxation and the second sampling of k took 168 min of wall time on 16 CPU cores.

Its atoms are Li 1 to 101, Ti 102 to 106 and Zr 107 to 115. These are the relaxed atoms nearest to the defect, and any others that moved far.

| Atom | From the defect (Å) | Offset x, y, z (Å) | Moved (Å) |
|---|---|---|---|
| Li21 (the defect's) | 0.00 | 0.00 0.00 0.00 | 0.20 |
| Ti105 | 3.08 | −1.52 1.52 −2.21 | 0.04 |
| Zr111 | 3.09 | 3.08 −0.01 −0.22 | 0.03 |
| Ti106 | 3.09 | 1.51 −1.53 −2.22 | 0.02 |
| Zr115 | 3.09 | −0.02 −3.08 −0.21 | 0.02 |
| Zr113 | 3.09 | −3.08 0.01 −0.22 | 0.02 |
| Zr109 | 3.09 | 0.02 3.08 −0.22 | 0.02 |
| Ti104 | 3.09 | −1.53 −1.52 −2.21 | 0.02 |
| Ti102 | 3.10 | 1.53 1.52 −2.22 | 0.03 |
| Li67 | 3.10 | −1.55 1.54 2.20 | 0.05 |
| Li87 | 3.10 | 1.55 −1.54 2.20 | 0.05 |
| Li6 | 3.10 | 1.54 1.55 2.20 | 0.05 |
| Li47 | 3.11 | −1.55 −1.56 2.20 | 0.05 |
| Zr107 | 4.30 | 0.00 0.00 −4.30 | 0.07 |

E_defect − E_perfect = −497.2977 − (−518.3641) = 21.066 eV.

With the second sampling of k the same atoms gave this.

```
   1 F= -.49759008E+03 E0= -.49746697E+03  d E =-.246227E+00
```

There the difference is −497.4670 − (−518.4829) = 21.016 eV, which is the one used, as that mesh is denser. The error bar is √(0.050² + 0.000²), which is rounded to 0.05 eV.

Against the pure elements, E_f = 21.016 − (−2.320) + (−22.533) = 0.80 ± 0.05 eV. It becomes 0.80 − (0.02) + (0.02) = 0.80 eV when fixed by the rival phases.

### The Ti vacancy, on site Ti1

#### Charge 0

VASP printed this energy after each step of the relaxation, in eV, and then these last iterations.

```
   1 F= -.50268791E+03 E0= -.50249261E+03  d E =-.390590E+00
   1 F= -.50274186E+03 E0= -.50254676E+03  d E =-.502742E+03
   2 F= -.50280681E+03 E0= -.50261204E+03  d E =-.502807E+03
   3 F= -.50284136E+03 E0= -.50264715E+03  d E =-.502841E+03
   4 F= -.50286004E+03 E0= -.50266617E+03  d E =-.502860E+03
   5 F= -.50288883E+03 E0= -.50269649E+03  d E =-.502889E+03
   6 F= -.50289643E+03 E0= -.50270433E+03  d E =-.502896E+03
   7 F= -.50288911E+03 E0= -.50269971E+03  d E =-.502889E+03
   8 F= -.50291345E+03 E0= -.50272319E+03  d E =-.502913E+03
   9 F= -.50291384E+03 E0= -.50272390E+03  d E =-.502914E+03
  10 F= -.50291218E+03 E0= -.50272358E+03  d E =-.502912E+03
  11 F= -.50283334E+03 E0= -.50264986E+03  d E =-.502833E+03
  12 F= -.50290504E+03 E0= -.50271843E+03  d E =-.502905E+03
  13 F= -.50291014E+03 E0= -.50272462E+03  d E =-.502910E+03
  14 F= -.50290907E+03 E0= -.50272557E+03  d E =-.502909E+03
  15 F= -.50291901E+03 E0= -.50273314E+03  d E =-.502919E+03
   1 F= -.50291917E+03 E0= -.50273348E+03  d E =-.371381E+00

       N       E                     dE             d eps       ncg     rms          rms(c)
...
DAV:   8    -0.502931999501E+03    0.60991E-01   -0.15337E-01  2648   0.703E-01    0.391E-01
DAV:   9    -0.502920840690E+03    0.11159E-01   -0.27167E-02  2464   0.301E-01    0.185E-01
DAV:  10    -0.502920547998E+03    0.29269E-03   -0.35439E-03  2512   0.880E-02    0.170E-01
DAV:  11    -0.502919918682E+03    0.62932E-03   -0.51198E-04  1480   0.544E-02    0.133E-01
DAV:  12    -0.502919326169E+03    0.59251E-03   -0.75360E-04  1632   0.634E-02    0.887E-02
DAV:  13    -0.502919166958E+03    0.15921E-03   -0.70999E-04  1600   0.532E-02
   1 F= -.50291917E+03 E0= -.50273348E+03  d E =-.371381E+00

  free  energy   TOTEN  =      -502.91916696 eV
  energy  without entropy=     -502.54778575  energy(sigma->0) =     -502.73347635
```

It started from PET-MAD's structure, slightly shaken. In 17 steps F fell by 0.23 eV, E0 ended at −502.7335 eV, and the largest force ended at 0.104 eV/Å. The relaxation and the second sampling of k took 66 min of wall time on 16 CPU cores.

Its atoms are Li 1 to 100, Ti 101 to 104 and Zr 105 to 114. These are the relaxed atoms nearest to the defect, and any others that moved far.

| Atom | From the defect (Å) | Offset x, y, z (Å) | Moved (Å) |
|---|---|---|---|
| Zr111 | 2.60 | 1.42 1.39 −1.68 | 0.39 |
| Zr109 | 2.64 | 1.36 −1.53 −1.67 | 0.39 |
| Zr108 | 2.65 | −1.47 1.47 1.64 | 0.39 |
| Zr106 | 2.67 | −1.54 −1.45 1.62 | 0.41 |
| Zr110 | 2.68 | 1.40 −1.54 1.70 | 0.36 |
| Zr112 | 2.69 | 1.49 1.44 1.71 | 0.33 |
| Zr107 | 2.74 | −1.50 1.47 −1.75 | 0.28 |
| Zr105 | 2.83 | −1.61 −1.50 −1.78 | 0.25 |
| Ti102 | 3.32 | 3.31 −0.15 −0.01 | 0.27 |
| Ti101 | 3.33 | 0.08 3.33 −0.01 | 0.26 |
| Ti104 | 3.40 | −0.19 −3.39 −0.05 | 0.37 |
| Ti103 | 3.42 | −3.41 0.09 −0.05 | 0.35 |
| Li6 | 4.15 | −0.04 −0.03 4.15 | 0.32 |
| Li41 | 4.19 | −0.05 −0.03 −4.19 | 0.28 |
| Li26 | 5.15 | −0.12 2.94 4.23 | 0.31 |
| Zr113 | 5.32 | 4.53 −1.59 −2.31 | 0.31 |
| Li99 | 7.87 | 1.54 4.60 6.20 | 0.38 |
| Li85 | 7.87 | 4.58 −1.55 −6.21 | 0.36 |

E_defect − E_perfect = −502.7335 − (−518.3641) = 15.631 eV.

With the second sampling of k the same atoms gave this.

```
   1 F= -.50308041E+03 E0= -.50294603E+03  d E =-.268765E+00
```

There the difference is −502.9460 − (−518.4829) = 15.537 eV, which is the one used, as that mesh is denser. The error bar is √(0.094² + 0.006²), which is rounded to 0.10 eV.

Against the pure elements, E_f = 15.537 + (−12.697) = 2.84 ± 0.10 eV. It becomes 2.84 + (0.02) = 2.86 eV when fixed by the rival phases.

### The Ti-on-Li antisite, on site Li6

#### Charge 0

VASP printed this energy after each step of the relaxation, in eV, and then these last iterations.

```
   1 F= -.52744236E+03 E0= -.52724468E+03  d E =-.395358E+00
   1 F= -.52746539E+03 E0= -.52726747E+03  d E =-.527465E+03
   2 F= -.52748347E+03 E0= -.52728542E+03  d E =-.527483E+03
   3 F= -.52743656E+03 E0= -.52723856E+03  d E =-.527437E+03
   4 F= -.52749134E+03 E0= -.52729325E+03  d E =-.527491E+03
   5 F= -.52749401E+03 E0= -.52729564E+03  d E =-.527494E+03
   6 F= -.52748205E+03 E0= -.52728334E+03  d E =-.527482E+03
   7 F= -.52749328E+03 E0= -.52729458E+03  d E =-.527493E+03
   8 F= -.52745458E+03 E0= -.52725665E+03  d E =-.527455E+03
   9 F= -.52749833E+03 E0= -.52729960E+03  d E =-.527498E+03
  10 F= -.52749883E+03 E0= -.52730007E+03  d E =-.527499E+03
  11 F= -.52743756E+03 E0= -.52723987E+03  d E =-.527438E+03
  12 F= -.52749731E+03 E0= -.52729870E+03  d E =-.527497E+03
   1 F= -.52749974E+03 E0= -.52730118E+03  d E =-.397107E+00

       N       E                     dE             d eps       ncg     rms          rms(c)
...
DAV:  27    -0.527521973260E+03   -0.12077E-01   -0.58530E-03  2392   0.152E-01    0.603E-01
DAV:  28    -0.527508506179E+03    0.13467E-01   -0.70792E-03  2288   0.112E-01    0.440E-01
DAV:  29    -0.527500060469E+03    0.84457E-02   -0.15808E-02  2104   0.130E-01    0.260E-01
DAV:  30    -0.527500922299E+03   -0.86183E-03   -0.42705E-03  2136   0.750E-02    0.280E-01
DAV:  31    -0.527499605602E+03    0.13167E-02   -0.32197E-03  1752   0.631E-02    0.226E-01
DAV:  32    -0.527499736298E+03   -0.13070E-03   -0.79754E-04  1472   0.434E-02
   1 F= -.52749974E+03 E0= -.52730118E+03  d E =-.397107E+00

  free  energy   TOTEN  =      -527.49973630 eV
  energy  without entropy=     -527.10262886  energy(sigma->0) =     -527.30118258
```

It started from PET-MAD's structure, slightly shaken. In 14 steps F fell by 0.06 eV, E0 ended at −527.3012 eV, and the largest force ended at 0.043 eV/Å. The relaxation and the second sampling of k took 162 min of wall time on 16 CPU cores.

Its atoms are Li 1 to 99, Ti 100 to 105 and Zr 106 to 115. These are the relaxed atoms nearest to the defect, and any others that moved far.

| Atom | From the defect (Å) | Offset x, y, z (Å) | Moved (Å) |
|---|---|---|---|
| Ti100 (the defect's) | 0.00 | 0.00 0.00 0.00 | 0.34 |
| Zr109 | 2.95 | −1.55 1.52 −1.99 | 0.13 |
| Zr111 | 2.95 | 1.54 −1.53 −1.99 | 0.12 |
| Zr113 | 2.95 | 1.53 1.55 −1.99 | 0.12 |
| Zr107 | 2.95 | −1.54 −1.55 −1.99 | 0.13 |
| Li25 | 3.09 | −0.01 3.07 0.35 | 0.03 |
| Li45 | 3.09 | 3.08 0.02 0.35 | 0.02 |
| Li85 | 3.10 | 0.00 −3.08 0.35 | 0.02 |
| Li65 | 3.10 | −3.08 −0.02 0.36 | 0.03 |
| Li78 | 3.16 | 1.51 1.51 2.33 | 0.11 |
| Li58 | 3.16 | 1.50 −1.51 2.34 | 0.11 |
| Li38 | 3.17 | −1.52 1.51 2.34 | 0.11 |
| Li18 | 3.18 | −1.53 −1.52 2.34 | 0.11 |
| Ti101 | 4.03 | −0.01 −0.01 −4.03 | 0.11 |

E_defect − E_perfect = −527.3012 − (−518.3641) = −8.937 eV.

With the second sampling of k the same atoms gave this.

```
   1 F= -.52762269E+03 E0= -.52747720E+03  d E =-.290977E+00
```

There the difference is −527.4772 − (−518.4829) = −8.994 eV, which is the one used, as that mesh is denser. The error bar is √(0.057² + 0.002²), which is rounded to 0.06 eV.

Against the pure elements, E_f = −8.994 + (−2.320) − (−12.697) = 1.38 ± 0.06 eV. It becomes 1.38 + (0.02) − (0.02) = 1.38 eV when fixed by the rival phases.

### The Ti-on-Zr antisite, on site Zr1

#### Charge 0

VASP printed this energy after each step of the relaxation, in eV, and then these last iterations.

```
   1 F= -.50843933E+03 E0= -.50825347E+03  d E =-.371710E+00
   1 F= -.50846630E+03 E0= -.50828034E+03  d E =-.508466E+03
   2 F= -.50848227E+03 E0= -.50829634E+03  d E =-.508482E+03
   3 F= -.50848355E+03 E0= -.50829769E+03  d E =-.508484E+03
   4 F= -.50848490E+03 E0= -.50829895E+03  d E =-.508485E+03
   5 F= -.50848580E+03 E0= -.50829985E+03  d E =-.508486E+03
   6 F= -.50848625E+03 E0= -.50830030E+03  d E =-.508486E+03
   1 F= -.50848670E+03 E0= -.50830069E+03  d E =-.372014E+00

       N       E                     dE             d eps       ncg     rms          rms(c)
...
DAV:  12    -0.508489322433E+03    0.14236E-02   -0.31324E-02  2752   0.304E-01    0.361E-01
DAV:  13    -0.508493070021E+03   -0.37476E-02   -0.29738E-02  2776   0.294E-01    0.391E-01
DAV:  14    -0.508488416729E+03    0.46533E-02   -0.90873E-03  2616   0.177E-01    0.200E-01
DAV:  15    -0.508487902861E+03    0.51387E-03   -0.25309E-03  2304   0.113E-01    0.180E-01
DAV:  16    -0.508486892994E+03    0.10099E-02   -0.39065E-03  1856   0.104E-01    0.849E-02
DAV:  17    -0.508486697771E+03    0.19522E-03   -0.17154E-03  1800   0.658E-02
   1 F= -.50848670E+03 E0= -.50830069E+03  d E =-.372014E+00

  free  energy   TOTEN  =      -508.48669777 eV
  energy  without entropy=     -508.11468400  energy(sigma->0) =     -508.30069089
```

It started from PET-MAD's structure, slightly shaken. In 8 steps F fell by 0.05 eV, E0 ended at −508.3007 eV, and the largest force ended at 0.028 eV/Å. The relaxation and the second sampling of k took 79 min of wall time on 16 CPU cores.

Its atoms are Li 1 to 100, Ti 101 to 106 and Zr 107 to 115. These are the relaxed atoms nearest to the defect, and any others that moved far.

| Atom | From the defect (Å) | Offset x, y, z (Å) | Moved (Å) |
|---|---|---|---|
| Ti102 (the defect's) | 0.00 | 0.00 0.00 0.00 | 0.14 |
| Ti106 | 2.85 | 1.52 −1.53 1.86 | 0.04 |
| Ti105 | 2.85 | −1.51 1.53 1.86 | 0.03 |
| Ti104 | 2.85 | −1.53 −1.52 1.87 | 0.02 |
| Ti101 | 2.85 | 1.54 1.52 1.86 | 0.05 |
| Zr112 | 3.03 | −3.03 0.01 −0.13 | 0.03 |
| Zr114 | 3.03 | −0.02 −3.03 −0.13 | 0.05 |
| Zr108 | 3.04 | 0.02 3.03 −0.13 | 0.07 |
| Zr110 | 3.04 | 3.03 −0.01 −0.13 | 0.07 |
| Li1 | 3.30 | −1.48 1.52 −2.53 | 0.07 |
| Li81 | 3.31 | −1.51 −1.49 −2.53 | 0.07 |
| Li21 | 3.31 | 1.50 −1.51 −2.53 | 0.08 |
| Li41 | 3.32 | 1.53 1.50 −2.53 | 0.08 |
| Zr107 | 3.90 | 0.01 0.00 3.90 | 0.02 |

E_defect − E_perfect = −508.3007 − (−518.3641) = 10.063 eV.

With the second sampling of k the same atoms gave this.

```
   1 F= -.50857573E+03 E0= -.50843391E+03  d E =-.283632E+00
```

There the difference is −508.4339 − (−518.4829) = 10.049 eV, which is the one used, as that mesh is denser. The error bar is √(0.014² + 0.000²), which is rounded to 0.02 eV.

Against the pure elements, E_f = 10.049 − (−12.697) + (−22.533) = 0.21 ± 0.02 eV. It becomes 0.21 − (0.02) + (0.02) = 0.21 eV when fixed by the rival phases.

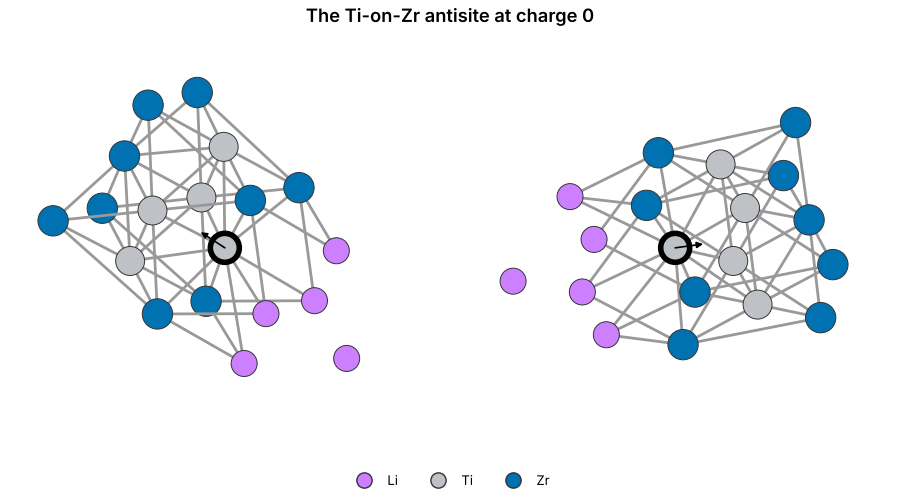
The relaxed atoms within 5.0 Å of the Ti-on-Zr antisite at charge 0, in two views. The defect's own atom has a thick black ring. An arrow starts at an atom's new place and shows the move that brought it there, 6 times enlarged, where that is over 0.1 Å.

### The Zr vacancy, on site Zr2

#### Charge 0

VASP printed this energy after each step of the relaxation, in eV, and then these last iterations.

```
   1 F= -.49384832E+03 E0= -.49366147E+03  d E =-.373701E+00
   1 F= -.49388360E+03 E0= -.49369658E+03  d E =-.493884E+03
   2 F= -.49390185E+03 E0= -.49371490E+03  d E =-.493902E+03
   3 F= -.49390337E+03 E0= -.49371653E+03  d E =-.493903E+03
   4 F= -.49390600E+03 E0= -.49371956E+03  d E =-.493906E+03
   5 F= -.49390677E+03 E0= -.49372060E+03  d E =-.493907E+03
   6 F= -.49390762E+03 E0= -.49372121E+03  d E =-.493908E+03
   1 F= -.49390798E+03 E0= -.49372166E+03  d E =-.372644E+00

       N       E                     dE             d eps       ncg     rms          rms(c)
...
DAV:  19    -0.493911837621E+03    0.38384E-02   -0.73127E-03  2280   0.172E-01    0.350E-01
DAV:  20    -0.493912911829E+03   -0.10742E-02   -0.39632E-03  2192   0.113E-01    0.285E-01
DAV:  21    -0.493910726632E+03    0.21852E-02   -0.17961E-03  2200   0.907E-02    0.200E-01
DAV:  22    -0.493908767155E+03    0.19595E-02   -0.25420E-03  2272   0.114E-01    0.917E-02
DAV:  23    -0.493908022843E+03    0.74431E-03   -0.68367E-04  1512   0.603E-02    0.578E-02
DAV:  24    -0.493907977035E+03    0.45808E-04   -0.16736E-04  1160   0.318E-02
   1 F= -.49390798E+03 E0= -.49372166E+03  d E =-.372644E+00

  free  energy   TOTEN  =      -493.90797703 eV
  energy  without entropy=     -493.53533341  energy(sigma->0) =     -493.72165522
```

It started from PET-MAD's structure, slightly shaken. In 8 steps F fell by 0.06 eV, E0 ended at −493.7217 eV, and the largest force ended at 0.032 eV/Å. The relaxation and the second sampling of k took 72 min of wall time on 16 CPU cores.

Its atoms are Li 1 to 100, Ti 101 to 105 and Zr 106 to 114. These are the relaxed atoms nearest to the defect, and any others that moved far.

| Atom | From the defect (Å) | Offset x, y, z (Å) | Moved (Å) |
|---|---|---|---|
| Ti101 | 2.96 | 1.52 1.53 −2.02 | 0.03 |
| Ti105 | 2.96 | 1.51 −1.56 −2.02 | 0.03 |
| Ti104 | 2.97 | −1.57 1.52 −2.02 | 0.04 |
| Ti103 | 3.00 | −1.57 −1.56 −2.02 | 0.03 |
| Zr110 | 3.00 | 3.00 −0.02 −0.01 | 0.09 |
| Zr108 | 3.01 | 0.00 3.01 −0.01 | 0.07 |
| Zr114 | 3.04 | −0.05 −3.04 −0.01 | 0.06 |
| Zr112 | 3.05 | −3.05 0.00 −0.01 | 0.03 |
| Li66 | 3.24 | −1.56 1.53 2.39 | 0.07 |
| Li86 | 3.25 | 1.54 −1.56 2.40 | 0.05 |
| Li6 | 3.25 | 1.54 1.55 2.40 | 0.05 |
| Li46 | 3.27 | −1.57 −1.57 2.40 | 0.06 |
| Zr106 | 4.09 | −0.03 −0.01 −4.08 | 0.06 |
| Li19 | 4.61 | −0.01 −0.02 4.61 | 0.05 |

E_defect − E_perfect = −493.7217 − (−518.3641) = 24.642 eV.

With the second sampling of k the same atoms gave this.

```
   1 F= -.49402597E+03 E0= -.49390419E+03  d E =-.243563E+00
```

There the difference is −493.9042 − (−518.4829) = 24.579 eV, which is the one used, as that mesh is denser. The error bar is √(0.064² + 0.000²), which is rounded to 0.07 eV.

Against the pure elements, E_f = 24.579 + (−22.533) = 2.05 ± 0.07 eV. It becomes 2.05 + (0.02) = 2.07 eV when fixed by the rival phases.

### The Zr-on-Li antisite, on site Li6

#### Charge 0

VASP printed this energy after each step of the relaxation, in eV, and then these last iterations.

```
   1 F= -.53743607E+03 E0= -.53723866E+03  d E =-.394822E+00
   1 F= -.53746000E+03 E0= -.53726248E+03  d E =-.537460E+03
   2 F= -.53747838E+03 E0= -.53728095E+03  d E =-.537478E+03
   3 F= -.53748145E+03 E0= -.53728411E+03  d E =-.537481E+03
   4 F= -.53748378E+03 E0= -.53728713E+03  d E =-.537484E+03
   5 F= -.53748685E+03 E0= -.53728993E+03  d E =-.537487E+03
   6 F= -.53748763E+03 E0= -.53729059E+03  d E =-.537488E+03
   1 F= -.53748796E+03 E0= -.53729071E+03  d E =-.394491E+00

       N       E                     dE             d eps       ncg     rms          rms(c)
...
DAV:  15    -0.537493071548E+03   -0.32259E-02   -0.24532E-02  2832   0.244E-01    0.278E-01
DAV:  16    -0.537490998944E+03    0.20726E-02   -0.54725E-03  2640   0.158E-01    0.237E-01
DAV:  17    -0.537488962510E+03    0.20364E-02   -0.21645E-03  2360   0.125E-01    0.153E-01
DAV:  18    -0.537488714823E+03    0.24769E-03   -0.16341E-03  2280   0.889E-02    0.857E-02
DAV:  19    -0.537488120543E+03    0.59428E-03   -0.92177E-04  1440   0.476E-02    0.464E-02
DAV:  20    -0.537487959382E+03    0.16116E-03   -0.38824E-04  1272   0.388E-02
   1 F= -.53748796E+03 E0= -.53729071E+03  d E =-.394491E+00

  free  energy   TOTEN  =      -537.48795938 eV
  energy  without entropy=     -537.09346886  energy(sigma->0) =     -537.29071412
```

It started from PET-MAD's structure, slightly shaken. In 8 steps F fell by 0.05 eV, E0 ended at −537.2907 eV, and the largest force ended at 0.033 eV/Å. The relaxation and the second sampling of k took 106 min of wall time on 16 CPU cores.

Its atoms are Li 1 to 99, Ti 100 to 104 and Zr 105 to 115. These are the relaxed atoms nearest to the defect, and any others that moved far.

| Atom | From the defect (Å) | Offset x, y, z (Å) | Moved (Å) |
|---|---|---|---|
| Zr105 (the defect's) | 0.00 | 0.00 0.00 0.00 | 0.22 |
| Zr111 | 3.07 | 1.55 −1.52 −2.18 | 0.05 |
| Zr109 | 3.08 | −1.55 1.53 −2.17 | 0.07 |
| Zr107 | 3.08 | −1.53 −1.55 −2.17 | 0.06 |
| Zr113 | 3.08 | 1.53 1.56 −2.18 | 0.06 |
| Li85 | 3.14 | 0.03 −3.13 0.23 | 0.07 |
| Li45 | 3.14 | 3.13 0.05 0.23 | 0.06 |
| Li65 | 3.15 | −3.14 −0.04 0.23 | 0.08 |
| Li25 | 3.15 | −0.04 3.14 0.23 | 0.07 |
| Li78 | 3.19 | 1.54 1.55 2.32 | 0.01 |
| Li38 | 3.20 | −1.56 1.54 2.32 | 0.02 |
| Li58 | 3.20 | 1.55 −1.55 2.33 | 0.02 |
| Li18 | 3.20 | −1.54 −1.56 2.33 | 0.02 |
| Ti100 | 4.23 | −0.01 0.01 −4.23 | 0.02 |

E_defect − E_perfect = −537.2907 − (−518.3641) = −18.927 eV.

With the second sampling of k the same atoms gave this.

```
   1 F= -.53760498E+03 E0= -.53746176E+03  d E =-.286442E+00
```

There the difference is −537.4618 − (−518.4829) = −18.979 eV, which is the one used, as that mesh is denser. The error bar is √(0.052² + 0.000²), which is rounded to 0.05 eV.

Against the pure elements, E_f = −18.979 + (−2.320) − (−22.533) = 1.23 ± 0.05 eV. It becomes 1.23 + (0.02) − (0.02) = 1.23 eV when fixed by the rival phases.

### The Zr-on-Ti antisite, on site Ti1

#### Charge 0

VASP printed this energy after each step of the relaxation, in eV, and then these last iterations.

```
   1 F= -.52813974E+03 E0= -.52795754E+03  d E =-.364390E+00
   1 F= -.52816757E+03 E0= -.52798552E+03  d E =-.528168E+03
   2 F= -.52818281E+03 E0= -.52800080E+03  d E =-.528183E+03
   3 F= -.52817433E+03 E0= -.52799294E+03  d E =-.528174E+03
   4 F= -.52818898E+03 E0= -.52800724E+03  d E =-.528189E+03
   5 F= -.52817535E+03 E0= -.52799339E+03  d E =-.528175E+03
   6 F= -.52819390E+03 E0= -.52801227E+03  d E =-.528194E+03
   7 F= -.52819163E+03 E0= -.52801006E+03  d E =-.528192E+03
   8 F= -.52819343E+03 E0= -.52801179E+03  d E =-.528193E+03
   9 F= -.52802894E+03 E0= -.52784677E+03  d E =-.528029E+03
  10 F= -.52819155E+03 E0= -.52800978E+03  d E =-.528192E+03
  11 F= -.52819352E+03 E0= -.52801183E+03  d E =-.528194E+03
  12 F= -.52819137E+03 E0= -.52800991E+03  d E =-.528191E+03
   1 F= -.52818311E+03 E0= -.52800175E+03  d E =-.362721E+00

       N       E                     dE             d eps       ncg     rms          rms(c)
...
DAV:  27    -0.528189023367E+03   -0.16271E-02   -0.42336E-03  2456   0.121E-01    0.247E-01
DAV:  28    -0.528187364644E+03    0.16587E-02   -0.17924E-03  2056   0.712E-02    0.200E-01
DAV:  29    -0.528188791699E+03   -0.14271E-02   -0.92404E-04  1600   0.623E-02    0.212E-01
DAV:  30    -0.528183458606E+03    0.53331E-02   -0.13783E-02  2088   0.106E-01    0.757E-02
DAV:  31    -0.528182913857E+03    0.54475E-03   -0.14329E-03  1784   0.500E-02    0.655E-02
DAV:  32    -0.528183110827E+03   -0.19697E-03   -0.27186E-04  1312   0.301E-02
   1 F= -.52818311E+03 E0= -.52800175E+03  d E =-.362721E+00

  free  energy   TOTEN  =      -528.18311083 eV
  energy  without entropy=     -527.82038959  energy(sigma->0) =     -528.00175021
```

It started from PET-MAD's structure, slightly shaken. In 14 steps F fell by 0.04 eV, E0 ended at −528.0018 eV, and the largest force ended at 0.207 eV/Å. The relaxation and the second sampling of k took 105 min of wall time on 16 CPU cores.

Its atoms are Li 1 to 100, Ti 101 to 104 and Zr 105 to 115. These are the relaxed atoms nearest to the defect, and any others that moved far.

| Atom | From the defect (Å) | Offset x, y, z (Å) | Moved (Å) |
|---|---|---|---|
| Zr105 (the defect's) | 0.00 | 0.00 0.00 0.00 | 0.03 |
| Zr113 | 3.02 | 1.55 1.57 2.07 | 0.07 |
| Zr111 | 3.02 | 1.56 −1.57 2.06 | 0.08 |
| Zr109 | 3.03 | −1.55 1.57 2.07 | 0.07 |
| Zr108 | 3.03 | −1.55 1.56 −2.08 | 0.05 |
| Zr110 | 3.03 | 1.55 −1.55 −2.09 | 0.07 |
| Zr106 | 3.04 | −1.57 −1.56 −2.08 | 0.07 |
| Zr107 | 3.04 | −1.57 −1.57 2.08 | 0.10 |
| Zr112 | 3.05 | 1.58 1.58 −2.08 | 0.06 |
| Ti103 | 3.13 | −3.13 −0.01 0.02 | 0.06 |
| Ti102 | 3.13 | 3.13 0.03 0.00 | 0.06 |
| Ti104 | 3.14 | 0.01 −3.14 −0.01 | 0.09 |
| Ti101 | 3.16 | 0.02 3.16 −0.03 | 0.06 |
| Li6 | 4.51 | −0.02 0.00 4.51 | 0.06 |

E_defect − E_perfect = −528.0018 − (−518.3641) = −9.638 eV.

With the second sampling of k the same atoms gave this.

```
   1 F= -.52824416E+03 E0= -.52810862E+03  d E =-.271080E+00
```

There the difference is −528.1086 − (−518.4829) = −9.626 eV, which is the one used, as that mesh is denser. The error bar is √(0.012² + 0.016²), which is rounded to 0.02 eV.

Against the pure elements, E_f = −9.626 + (−12.697) − (−22.533) = 0.21 ± 0.02 eV. It becomes 0.21 + (0.02) − (0.02) = 0.21 eV when fixed by the rival phases.

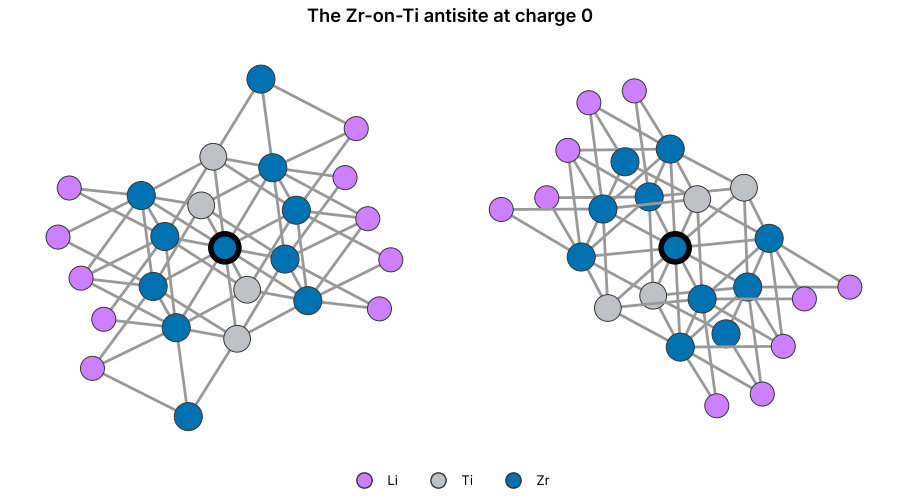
The relaxed atoms within 5.5 Å of the Zr-on-Ti antisite at charge 0, in two views. The defect's own atom has a thick black ring. No atom here has moved over 0.1 Å.

## All the formation energies

| Defect | fixed by the rival phases (eV) | Error bar (eV) |
|---|---|---|
| Li vacancy | 0.61 | 0.01 |
| Li-on-Ti antisite | 1.72 | 0.02 |
| Li-on-Zr antisite | 0.80 | 0.05 |
| Ti vacancy | 2.86 | 0.10 |
| Ti-on-Li antisite | 1.38 | 0.06 |
| Ti-on-Zr antisite | 0.21 | 0.02 |
| Zr vacancy | 2.07 | 0.07 |
| Zr-on-Li antisite | 1.23 | 0.05 |
| Zr-on-Ti antisite | 0.21 | 0.02 |

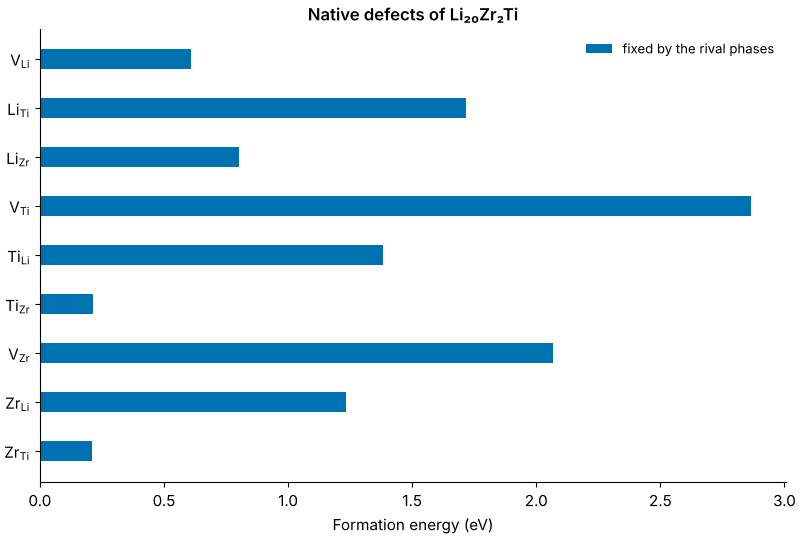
Each defect's formation energy at the chemical potentials that the neighbouring phases fix. V is a vacancy. A pair of elements is an atom of the first on a site of the second.

## Disorder that keeps the composition

A set of defects that keeps the composition has an energy that depends on no chemical potential. Its members are far apart. In its error bar their changes with k add with their signs.

| Set | Defects | Their E_f against the pure elements (eV) | Sum (eV) | For each defect (eV) |
|---|---|---|---|---|
| Ti–Zr exchange | Ti-on-Zr antisite, Zr-on-Ti antisite | (0.21) + (0.21) | 0.42 ± 0.02 | 0.21 |
| Schottky set | 20 × Li vacancy, Ti vacancy, 2 × Zr vacancy | 20 × (0.59) + (2.84) + 2 × (2.05), with 23 atoms returned to the crystal at 0.024 each | 19.22 ± 0.32 | 0.84 |
| Li–Zr exchange | Li-on-Zr antisite, Zr-on-Li antisite | (0.80) + (1.23) | 2.04 ± 0.11 | 1.02 |
| Li–Ti exchange | Li-on-Ti antisite, Ti-on-Li antisite | (1.72) + (1.38) | 3.10 ± 0.08 | 1.55 |

## Limits

The supercell has 115 atoms, and no larger one was tried. Each kind was calculated on one site, from one start. Clusters and impurities are left out, so the cheapest defect is only that among defects of single atoms. In 2 of the states that count the energy had nearly stopped falling, but a force of over 0.1 eV/Å was left. The error bars cover the k-points, and the unfinished relaxation, and leave out the cell's size, the functional and any lower minimum that no start found.
